# Phonon polaritons: Be2VBr8, polymorph S69

The nominal charges in Be2VBr8 are Be +2, V +4 and Br -1.

The modes are from r²SCAN+rVV10 with a Hubbard U of 4.66 eV on V, and the response to a field from HSE06, in our DFT code. The log of the vibrations tells of the spins and the U.

Light and a polar vibration of the same frequency mix into a phonon polariton. Its wave vector is k = 2πν√ε(ν), where ε(ν) is ε∞ plus each mode's S/(ν₀² − ν²). The strengths S follow from the Born charges and the modes, and are printed in the log of the infrared spectrum.

With ε∞ of 3.361, 3.407 and 3.260 along x, y and z, and without damping, these give the following. A dash marks a negative permittivity, at which no wave travels. Only the diagonal is used, which is approximate in a crystal of this low symmetry.

| cm⁻¹ | ε xx | ε yy | ε zz | k/2π along x, y, z's fields (cm⁻¹) |
| --- | --- | --- | --- | --- |
| 10.4 | 4.07 | 4.89 | 3.79 | 21 23 20 |
| 20.4 | 4.08 | 4.91 | 3.79 | 41 45 40 |
| 30.4 | 4.11 | 4.93 | 3.80 | 62 67 59 |
| 40.4 | 4.13 | 4.97 | 3.81 | 82 90 79 |
| 50.4 | 4.32 | 5.05 | 4.12 | 105 113 102 |
| 60.4 | 4.20 | 5.23 | 3.83 | 124 138 118 |
| 70.4 | 4.78 | 5.56 | 3.95 | 154 166 140 |
| 80.4 | 3.05 | 3.33 | 3.63 | 140 147 153 |
| 90.4 | 3.75 | 4.48 | 3.97 | 175 191 180 |
| 100.4 | 3.81 | 4.64 | 3.77 | 196 216 195 |
| 110.4 | 3.86 | 4.72 | 3.66 | 217 240 211 |
| 120.4 | 3.91 | 4.78 | 3.75 | 238 263 233 |
| 130.4 | 3.94 | 4.83 | 3.77 | 259 287 253 |
| 140.4 | 3.97 | 4.87 | 3.79 | 280 310 273 |
| 150.4 | 3.99 | 4.92 | 3.80 | 300 334 293 |
| 160.4 | 4.02 | 4.96 | 3.82 | 321 357 313 |
| 170.4 | 4.04 | 5.02 | 3.84 | 343 382 334 |
| 180.4 | 4.07 | 5.06 | 3.85 | 364 406 354 |
| 190.4 | 4.10 | 5.12 | 3.87 | 386 431 375 |
| 200.4 | 4.13 | 5.21 | 3.89 | 407 457 395 |
| 210.4 | 4.17 | 5.25 | 3.92 | 430 482 416 |
| 220.4 | 4.22 | 5.34 | 3.94 | 453 509 438 |
| 230.4 | 4.27 | 5.44 | 3.97 | 476 537 459 |
| 240.4 | 4.33 | 5.55 | 4.01 | 500 566 481 |
| 250.4 | 4.40 | 5.68 | 4.05 | 525 597 504 |
| 260.4 | 4.50 | 5.84 | 4.10 | 552 629 527 |
| 270.4 | 4.62 | 6.05 | 4.16 | 581 665 551 |
| 280.4 | 4.78 | 6.31 | 4.24 | 613 704 577 |
| 290.4 | 5.01 | 6.67 | 4.34 | 650 750 605 |
| 300.4 | 5.38 | 7.23 | 4.48 | 697 808 636 |
| 310.4 | 6.03 | 8.24 | 4.71 | 762 891 674 |
| 320.4 | 7.59 | 11.06 | 5.18 | 883 1066 729 |
| 330.4 | 17.04 | -377.81 | 7.51 | 1364 – 905 |
| 340.4 | -4.27 | 1.15 | 2.84 | – 365 573 |
| 350.4 | 0.99 | 4.01 | 4.49 | 349 702 743 |
| 360.4 | 2.45 | 5.29 | 5.95 | 564 829 879 |
| 370.4 | 4.86 | 6.28 | 15.72 | 816 929 1469 |
| 380.4 | 1.95 | 7.35 | -1.17 | 531 1032 – |
| 390.4 | 2.69 | 8.78 | 1.69 | 641 1157 507 |
| 400.4 | 3.01 | 11.10 | 2.47 | 694 1334 629 |
| 410.4 | 3.22 | 15.99 | 2.86 | 736 1641 694 |
| 420.4 | 3.39 | 34.85 | 3.12 | 774 2482 742 |
| 430.4 | 3.54 | -66.30 | 3.31 | 810 – 783 |
| 440.4 | 3.70 | -13.33 | 3.48 | 847 – 822 |
| 450.4 | 3.87 | -6.13 | 3.64 | 886 – 860 |
| 460.4 | 4.07 | -3.26 | 3.82 | 929 – 900 |
| 470.4 | 4.34 | -1.71 | 4.02 | 980 – 943 |
| 480.4 | 4.72 | -0.74 | 4.28 | 1044 – 993 |
| 490.4 | 5.38 | -0.07 | 4.64 | 1137 – 1057 |
| 500.4 | 6.81 | 0.42 | 5.25 | 1306 324 1146 |
| 510.4 | 12.93 | 0.79 | 6.53 | 1835 454 1305 |
| 520.4 | -11.25 | 1.08 | 9.41 | – 542 1597 |
| 530.4 | -2.42 | 1.32 | -68.57 | – 610 – |
| 540.4 | 0.65 | 1.52 | -2.61 | 437 666 – |
| 550.4 | 1.43 | 1.68 | 0.13 | 659 714 200 |
| 560.4 | 1.85 | 1.82 | 1.11 | 763 757 590 |
| 570.4 | 2.12 | 1.94 | 1.61 | 830 795 724 |
| 580.4 | 2.30 | 2.05 | 1.92 | 881 831 805 |
| 590.4 | 2.44 | 2.14 | 2.13 | 922 864 862 |
| 600.4 | 2.54 | 2.22 | 2.28 | 957 894 908 |
| 610.4 | 2.63 | 2.29 | 2.40 | 989 925 946 |
| 620.4 | 2.69 | 2.36 | 2.49 | 1018 953 979 |
| 630.4 | 2.75 | 2.42 | 2.57 | 1045 981 1010 |
| 640.4 | 2.80 | 2.47 | 2.63 | 1071 1007 1038 |
| 650.4 | 2.84 | 2.52 | 2.68 | 1096 1033 1065 |
| 660.4 | 2.87 | 2.57 | 2.72 | 1120 1058 1090 |
| 670.4 | 2.91 | 2.61 | 2.76 | 1143 1082 1114 |
| 680.4 | 2.93 | 2.64 | 2.80 | 1165 1106 1138 |
| 690.4 | 2.96 | 2.68 | 2.82 | 1188 1130 1160 |
| 700.4 | 2.98 | 2.71 | 2.85 | 1209 1153 1183 |
| 710.4 | 3.00 | 2.74 | 2.87 | 1231 1176 1204 |
| 720.4 | 3.02 | 2.77 | 2.90 | 1252 1199 1226 |
| 730.4 | 3.04 | 2.79 | 2.91 | 1273 1221 1247 |
| 740.4 | 3.05 | 2.82 | 2.93 | 1293 1243 1268 |

Where some of the whole tensor's principal values are negative and others positive the crystal is hyperbolic, and guides light on cones. These are the ranges over which the number of negative values stays the same, leaving out those narrower than 3 cm⁻¹:

| From (cm⁻¹) | To (cm⁻¹) | Signs |
| --- | --- | --- |
| 330 | 334 | one principal value negative |
| 334 | 339 | two negative |
| 339 | 350 | one principal value negative |
| 373 | 384 | one principal value negative |
| 427 | 492 | one principal value negative |
| 517 | 529 | one principal value negative |
| 530 | 535 | two negative |
| 535 | 550 | one principal value negative |

A flat face binds a surface polariton near where ε rises through −1, and a small sphere resonates where it rises through −2. Taking each axis as if it were isotropic, and leaving out crossings that lie within 1 cm⁻¹ of a mode with strength along that axis:

| Axis | ε = −1 (cm⁻¹) | ε = −2 (cm⁻¹) |
| --- | --- | --- |
| x | 344, 375, 528, 532 | 343, 375, 527, 531 |
| y | 337, 477 | 337, 468 |
| z | 336, 545 | 336, 542 |

With a break of under 0.5 cm⁻¹ taken as none, the widest band in which ε is under −1 is 516.4–528.0 cm⁻¹ along x, 427.3–477.3 cm⁻¹ along y and 529.5–544.7 cm⁻¹ along z. Such a band can end within 1 cm⁻¹ of a mode, and so at a crossing that the table leaves out.

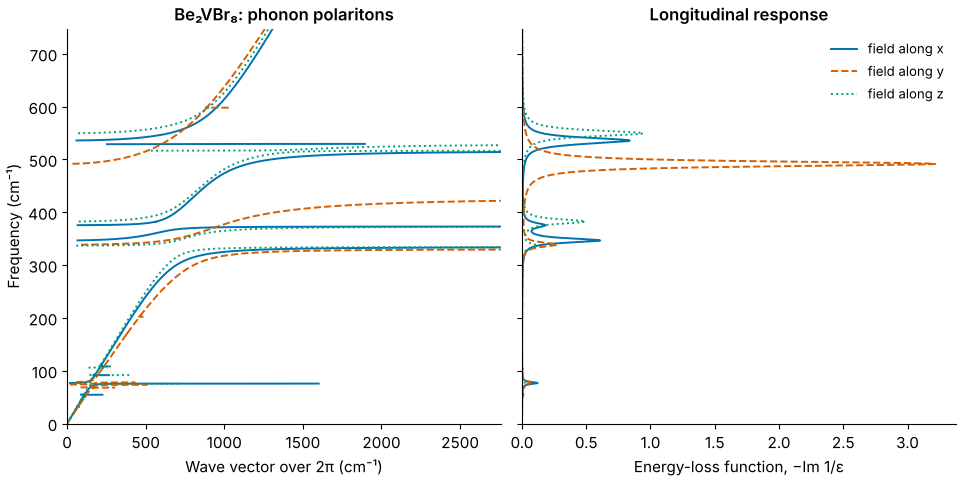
Left: the dispersion of light in polymorph S69 of Be2VBr8, without damping, for a field along each Cartesian axis. No wave travels where a curve is missing. Right: the energy-loss function with the assumed widths, which peaks at the longitudinal frequencies.

The widest ranges over which it is hyperbolic without a break, on a grid with steps of 0.12 cm⁻¹, are 427–492, 517–550 and 330–350 cm⁻¹.
